# Fermi surface and conduction: Ho2Re3H18, polymorph S1

The bands are VASP's, in r²SCAN, with a Hubbard U where the polymorph has one.

The nominal charges in Ho2Re3H18 are Ho +3, Re +4 and H -1.

## Fermi surface and conduction of Ho2Re3H18 (S1)

The values are those of state S1, which stands for the polymorph.

The cell, in Å, is the one relaxed in r²SCAN+rVV10, with 46 atoms. Tensors are in its Cartesian frame.

```
    5.1511    -3.7062     0.0008
    5.1511     3.7062     0.0008
   -1.7553     0.0000     9.4181
```

The density was found in r²SCAN without spin polarisation or U, in VASP, with plane waves to 500 eV on a 6×6×4 mesh. The density didn't settle in a first try, of 11 steps, which the time below includes. The last run stopped on the change in energy, with the density's residual still at 0.031. The levels were then calculated on a 12×12×8 mesh, at 320 distinct points, and BoltzTraP2's Fourier series carried them to an 81×81×55 one. All that took 1232 s on 60 CPUs (Intel Xeon). These are the levels of the 4 bands that come nearest to the Fermi level, in eV from VASP's value of it, at the 120 points where one is nearest.

| k | Band 79 | Band 80 | Band 81 | Band 82 |
| --- | --- | --- | --- | --- |
| (−0.25, 0.167, 0.5) | −0.889 | −0.853 | −0.008 | −0.001 |
| (0.333, 0.25, 0.5) | −0.812 | −0.662 | 0.001 | 0.004 |
| (0.417, 0.083, 0.5) | −0.891 | −0.752 | −0.012 | 0.002 |
| (−0.333, 0.083, 0.5) | −0.911 | −0.811 | −0.011 | 0.002 |
| (−0.25, 0.083, 0.5) | −0.897 | −0.835 | −0.010 | −0.002 |
| (0.25, 0.25, 0.5) | −0.837 | −0.680 | −0.007 | −0.002 |
| (0.417, 0.25, 0.5) | −0.801 | −0.668 | 0.002 | 0.012 |
| (0.333, 0.167, 0.5) | −0.852 | −0.702 | −0.007 | −0.003 |
| (0.5, 0.25, 0.5) | −0.809 | −0.703 | −0.003 | 0.018 |
| (−0.25, 0.25, 0.5) | −0.859 | −0.859 | −0.003 | −0.003 |
| (0.333, 0, 0.5) | −0.902 | −0.789 | −0.008 | −0.004 |
| (0.417, 0, 0.5) | −0.919 | −0.776 | −0.005 | −0.004 |
| (0.5, 0, 0.5) | −0.929 | −0.770 | −0.004 | −0.004 |
| (0.333, 0.083, 0.5) | −0.881 | −0.749 | −0.010 | −0.004 |
| (−0.417, 0.083, 0.5) | −0.921 | −0.783 | −0.013 | 0.005 |
| (−0.333, 0.167, 0.5) | −0.896 | −0.818 | −0.012 | 0.005 |
| (0.25, 0, 0.5) | −0.894 | −0.800 | −0.011 | −0.006 |
| (0.5, 0.083, 0.5) | −0.912 | −0.762 | −0.013 | 0.006 |
| (−0.167, 0.167, 0.5) | −0.874 | −0.874 | −0.006 | −0.006 |
| (−0.333, 0.25, 0.5) | −0.853 | −0.811 | −0.006 | 0.006 |
| (−0.167, 0.083, 0.5) | −0.884 | −0.849 | −0.010 | −0.007 |
| (0.417, 0.167, 0.5) | −0.851 | −0.712 | −0.010 | 0.007 |
| (−0.417, 0.25, 0.5) | −0.832 | −0.755 | −0.007 | 0.015 |
| (−0.333, 0.333, 0.5) | −0.791 | −0.791 | 0.007 | 0.007 |
| (0.25, 0.167, 0.5) | −0.864 | −0.713 | −0.011 | −0.008 |
| (0.25, 0.083, 0.5) | −0.884 | −0.756 | −0.012 | −0.009 |
| (0.333, 0.333, 0.5) | −0.772 | −0.636 | 0.009 | 0.015 |
| (0.167, 0, 0.5) | −0.887 | −0.812 | −0.013 | −0.010 |
| (−0.083, 0.083, 0.5) | −0.860 | −0.860 | −0.011 | −0.011 |
| (0.167, 0.167, 0.5) | −0.877 | −0.739 | −0.015 | −0.011 |
| (−0.417, 0.167, 0.5) | −0.889 | −0.777 | −0.015 | 0.011 |
| (−0.417, 0.333, 0.5) | −0.763 | −0.724 | 0.011 | 0.021 |
| (0.167, 0.083, 0.5) | −0.885 | −0.773 | −0.015 | −0.012 |
| (0.5, 0.167, 0.5) | −0.868 | −0.739 | −0.014 | 0.012 |
| (0.083, 0, 0.5) | −0.871 | −0.829 | −0.014 | −0.013 |
| (0, 0, 0.5) | −0.849 | −0.849 | −0.014 | −0.014 |
| (0.083, 0.083, 0.5) | −0.880 | −0.799 | −0.016 | −0.014 |
| (0.5, 0.333, 0.5) | −0.744 | −0.667 | 0.017 | 0.027 |
| (0.417, 0.333, 0.5) | −0.747 | −0.636 | 0.018 | 0.022 |
| (−0.417, 0.417, 0.5) | −0.696 | −0.696 | 0.029 | 0.029 |
| (0.417, 0.417, 0.5) | −0.704 | −0.625 | 0.031 | 0.034 |
| (0.5, 0.417, 0.5) | −0.686 | −0.645 | 0.034 | 0.037 |
| (0.5, 0.5, 0.5) | −0.651 | −0.651 | 0.042 | 0.042 |
| (−0.167, −0.167, 0.375) | −0.935 | −0.718 | −0.216 | 0.193 |
| (−0.083, −0.167, 0.375) | −0.937 | −0.748 | −0.223 | 0.193 |
| (−0.083, −0.083, 0.375) | −0.913 | −0.774 | −0.229 | 0.193 |
| (−0.167, 0, 0.375) | −0.945 | −0.778 | −0.227 | 0.198 |
| (−0.083, 0, 0.375) | −0.905 | −0.796 | −0.232 | 0.198 |
| (−0.167, −0.25, 0.375) | −0.943 | −0.692 | −0.211 | 0.200 |
| (−0.083, −0.25, 0.375) | −0.961 | −0.731 | −0.220 | 0.200 |
| (0, 0, 0.375) | −0.872 | −0.815 | −0.234 | 0.201 |
| (0.5, 0.5, 0.375) | −0.718 | −0.614 | −0.201 | 0.289 |
| (−0.417, −0.417, 0.375) | −0.786 | −0.597 | −0.202 | 0.270 |
| (−0.333, −0.333, 0.375) | −0.867 | −0.613 | −0.202 | 0.236 |
| (−0.25, 0, 0.375) | −0.965 | −0.775 | −0.223 | 0.204 |
| (0.5, 0.417, 0.375) | −0.706 | −0.645 | −0.204 | 0.283 |
| (−0.417, 0.5, 0.375) | −0.758 | −0.615 | −0.204 | 0.279 |
| (−0.083, 0.083, 0.375) | −0.905 | −0.815 | −0.230 | 0.205 |
| (−0.25, −0.25, 0.375) | −0.924 | −0.659 | −0.205 | 0.207 |
| (0.083, 0, 0.375) | −0.856 | −0.825 | −0.232 | 0.206 |
| (−0.167, 0.083, 0.375) | −0.944 | −0.810 | −0.226 | 0.206 |
| (0.417, 0.417, 0.375) | −0.682 | −0.656 | −0.206 | 0.280 |
| (−0.333, −0.417, 0.375) | −0.833 | −0.613 | −0.206 | 0.253 |
| (−0.25, −0.333, 0.375) | −0.906 | −0.641 | −0.206 | 0.221 |
| (0.083, 0.083, 0.375) | −0.830 | −0.821 | −0.230 | 0.208 |
| (−0.25, 0.083, 0.375) | −0.954 | −0.816 | −0.223 | 0.208 |
| (0.5, 0.333, 0.375) | −0.735 | −0.688 | −0.208 | 0.261 |
| (−0.417, 0.417, 0.375) | −0.756 | −0.664 | −0.209 | 0.271 |
| (0.417, 0.333, 0.375) | −0.705 | −0.678 | −0.210 | 0.263 |
| (0.167, 0.083, 0.375) | −0.826 | −0.803 | −0.227 | 0.211 |
| (0.167, 0.167, 0.375) | −0.812 | −0.770 | −0.223 | 0.212 |
| (0.5, 0.25, 0.375) | −0.801 | −0.722 | −0.212 | 0.237 |
| (0.167, 0, 0.375) | −0.854 | −0.829 | −0.228 | 0.213 |
| (−0.333, 0.083, 0.375) | −0.945 | −0.818 | −0.222 | 0.213 |
| (−0.25, 0.167, 0.375) | −0.933 | −0.842 | −0.222 | 0.213 |
| (0.417, 0.25, 0.375) | −0.766 | −0.700 | −0.213 | 0.240 |
| (0.333, 0.333, 0.375) | −0.712 | −0.687 | −0.213 | 0.252 |
| (−0.417, 0.333, 0.375) | −0.785 | −0.724 | −0.213 | 0.250 |
| (−0.083, −0.333, 0.375) | −0.957 | −0.736 | −0.223 | 0.213 |
| (−0.333, 0, 0.375) | −0.957 | −0.785 | −0.225 | 0.214 |
| (−0.333, 0.167, 0.375) | −0.921 | −0.826 | −0.220 | 0.214 |
| (−0.167, 0.167, 0.375) | −0.934 | −0.836 | −0.225 | 0.214 |
| (−0.083, 0.167, 0.375) | −0.905 | −0.830 | −0.228 | 0.214 |
| (−0.333, 0.5, 0.375) | −0.815 | −0.646 | −0.214 | 0.261 |
| (−0.167, −0.333, 0.375) | −0.940 | −0.684 | −0.215 | 0.214 |
| (0.5, 0.167, 0.375) | −0.872 | −0.750 | −0.215 | 0.223 |
| (−0.417, 0.25, 0.375) | −0.845 | −0.764 | −0.215 | 0.229 |
| (0.417, 0.167, 0.375) | −0.833 | −0.731 | −0.216 | 0.226 |
| (0.333, 0.25, 0.375) | −0.754 | −0.705 | −0.216 | 0.235 |
| (−0.25, −0.417, 0.375) | −0.884 | −0.652 | −0.216 | 0.238 |
| (0.25, 0.083, 0.375) | −0.831 | −0.787 | −0.223 | 0.217 |
| (0.25, 0.167, 0.375) | −0.799 | −0.751 | −0.220 | 0.217 |
| (−0.417, 0.167, 0.375) | −0.905 | −0.787 | −0.217 | 0.218 |
| (0.333, 0.167, 0.375) | −0.805 | −0.734 | −0.218 | 0.223 |
| (0.25, 0.25, 0.375) | −0.769 | −0.723 | −0.218 | 0.224 |
| (−0.417, 0.083, 0.375) | −0.941 | −0.797 | −0.223 | 0.219 |
| (−0.333, 0.25, 0.375) | −0.880 | −0.813 | −0.220 | 0.223 |
| (−0.333, 0.417, 0.375) | −0.818 | −0.705 | −0.220 | 0.255 |
| (0.25, 0, 0.375) | −0.874 | −0.813 | −0.226 | 0.221 |
| (0.417, 0.083, 0.375) | −0.893 | −0.759 | −0.221 | 0.225 |
| (−0.333, 0.333, 0.375) | −0.840 | −0.771 | −0.221 | 0.239 |
| (0.333, 0.083, 0.375) | −0.857 | −0.766 | −0.222 | 0.222 |
| (0.5, 0.083, 0.375) | −0.926 | −0.771 | −0.222 | 0.223 |
| (−0.25, 0.25, 0.375) | −0.908 | −0.842 | −0.225 | 0.222 |
| (−0.417, 0, 0.375) | −0.949 | −0.790 | −0.229 | 0.224 |
| (−0.167, 0.25, 0.375) | −0.926 | −0.840 | −0.228 | 0.224 |
| (−0.083, 0.25, 0.375) | −0.913 | −0.828 | −0.228 | 0.224 |
| (−0.25, 0.5, 0.375) | −0.871 | −0.693 | −0.226 | 0.248 |
| (−0.167, −0.417, 0.375) | −0.923 | −0.704 | −0.226 | 0.231 |
| (0.333, 0, 0.375) | −0.905 | −0.791 | −0.227 | 0.228 |
| (−0.083, −0.417, 0.375) | −0.942 | −0.756 | −0.231 | 0.228 |
| (0.417, 0, 0.375) | −0.934 | −0.780 | −0.229 | 0.232 |
| (−0.25, 0.333, 0.375) | −0.889 | −0.807 | −0.229 | 0.234 |
| (0.5, 0, 0.375) | −0.948 | −0.782 | −0.231 | 0.231 |
| (−0.25, 0.417, 0.375) | −0.875 | −0.751 | −0.231 | 0.245 |
| (−0.083, 0.333, 0.375) | −0.931 | −0.809 | −0.232 | 0.233 |
| (−0.167, 0.333, 0.375) | −0.923 | −0.818 | −0.233 | 0.234 |
| (−0.167, 0.5, 0.375) | −0.914 | −0.742 | −0.235 | 0.241 |
| (−0.083, 0.417, 0.375) | −0.942 | −0.791 | −0.236 | 0.239 |
| (−0.167, 0.417, 0.375) | −0.918 | −0.783 | −0.237 | 0.241 |

For the density VASP printed:

```
       N       E                     dE             d eps       ncg     rms          rms(c)
DAV:   1     0.240223352724E+04    0.24022E+04   -0.64215E+04 12660   0.120E+03
DAV:   2    -0.885883269876E+02   -0.24908E+04   -0.23396E+04 13794   0.455E+02
DAV:   3    -0.629417146515E+03   -0.54083E+03   -0.49691E+03 21042   0.226E+02
DAV:   4    -0.674735379176E+03   -0.45318E+02   -0.43765E+02 21045   0.851E+01
DAV:   5    -0.677084857939E+03   -0.23495E+01   -0.23245E+01 21387   0.225E+01
DAV:   6    -0.677176288030E+03   -0.91430E-01   -0.91206E-01 21135   0.488E+00    0.157E+02
DAV:   7    -0.600240815329E+03    0.76935E+02   -0.56267E+00 18120   0.820E+00    0.134E+02
DAV:   8    -0.591809788778E+03    0.84310E+01   -0.20527E+01 18858   0.133E+01    0.891E+01
DAV:   9    -0.592262429588E+03   -0.45264E+00   -0.41147E+00 20388   0.611E+00    0.838E+01
DAV:  10    -0.593526605332E+03   -0.12642E+01   -0.14578E+00 20010   0.368E+00    0.770E+01
DAV:  11    -0.591659118226E+03    0.18675E+01   -0.16042E+00 20343   0.554E+00    0.419E+01
DAV:  12    -0.590921923011E+03    0.73720E+00   -0.45220E+00 20892   0.773E+00    0.253E+01
DAV:  13    -0.591385261134E+03   -0.46334E+00   -0.89957E-01 19506   0.274E+00    0.301E+01
DAV:  14    -0.591104723729E+03    0.28054E+00   -0.15672E-01 17967   0.133E+00    0.289E+01
DAV:  15    -0.590344195084E+03    0.76053E+00   -0.91149E-01 16221   0.292E+00    0.200E+01
DAV:  16    -0.590314734727E+03    0.29460E-01   -0.14882E-01 21036   0.113E+00    0.183E+01
DAV:  17    -0.590321473706E+03   -0.67390E-02   -0.25876E-03 21027   0.286E-01    0.183E+01
DAV:  18    -0.590321349263E+03    0.12444E-03   -0.18918E-03 18498   0.165E-01    0.176E+01
DAV:  19    -0.590148297395E+03    0.17305E+00   -0.17227E-01 19686   0.138E+00    0.107E+01
DAV:  20    -0.590135409063E+03    0.12888E-01   -0.19876E-02 20262   0.455E-01    0.921E+00
DAV:  21    -0.590118959732E+03    0.16449E-01   -0.43194E-03 19893   0.213E-01    0.796E+00
DAV:  22    -0.590068055014E+03    0.50905E-01   -0.11584E-01 19308   0.109E+00    0.225E+00
DAV:  23    -0.590073568632E+03   -0.55136E-02   -0.88402E-03 19902   0.329E-01    0.296E+00
DAV:  24    -0.590075296287E+03   -0.17277E-02   -0.12067E-03 19731   0.117E-01    0.352E+00
DAV:  25    -0.590073882102E+03    0.14142E-02   -0.16563E-04 11991   0.571E-02    0.328E+00
DAV:  26    -0.590066540696E+03    0.73414E-02   -0.59311E-02 16167   0.721E-01    0.780E-01
DAV:  27    -0.590067614885E+03   -0.10742E-02   -0.57656E-03 20829   0.239E-01    0.111E+00
DAV:  28    -0.590066983197E+03    0.63169E-03   -0.14335E-04 12837   0.711E-02    0.940E-01
DAV:  29    -0.590065584577E+03    0.13986E-02   -0.36770E-03 18849   0.189E-01    0.379E-01
DAV:  30    -0.590065517917E+03    0.66660E-04   -0.29664E-04 14295   0.629E-02    0.339E-01
DAV:  31    -0.590065450753E+03    0.67163E-04   -0.27133E-05  7050   0.330E-02    0.379E-01
DAV:  32    -0.590065378801E+03    0.71953E-04   -0.15368E-03 19506   0.125E-01    0.610E-01
DAV:  33    -0.590065300608E+03    0.78193E-04   -0.93559E-05  8193   0.411E-02    0.524E-01
DAV:  34    -0.590065238594E+03    0.62014E-04   -0.36152E-05  7212   0.385E-02    0.491E-01
DAV:  35    -0.590065160064E+03    0.78530E-04   -0.37777E-04 16635   0.607E-02    0.308E-01
DAV:  36    -0.590065169928E+03   -0.98641E-05   -0.51366E-05  7194   0.358E-02
   1 F= -.59006517E+03 E0= -.59005132E+03  d E =-.277029E-01
```

### The Fermi surface

Counting the electrons on the fine mesh at 300 K puts the Fermi level 0 meV from VASP's. The sheets are:

| Band | Share of the zone filled | States per eV and cell | Speed (10⁶ m/s) | Width (eV) |
| --- | --- | --- | --- | --- |
| 81 | 0.964 | 1.77 | 0.28 | 0.59 |
| 82 | 0.036 | 1.77 | 0.28 | 0.69 |

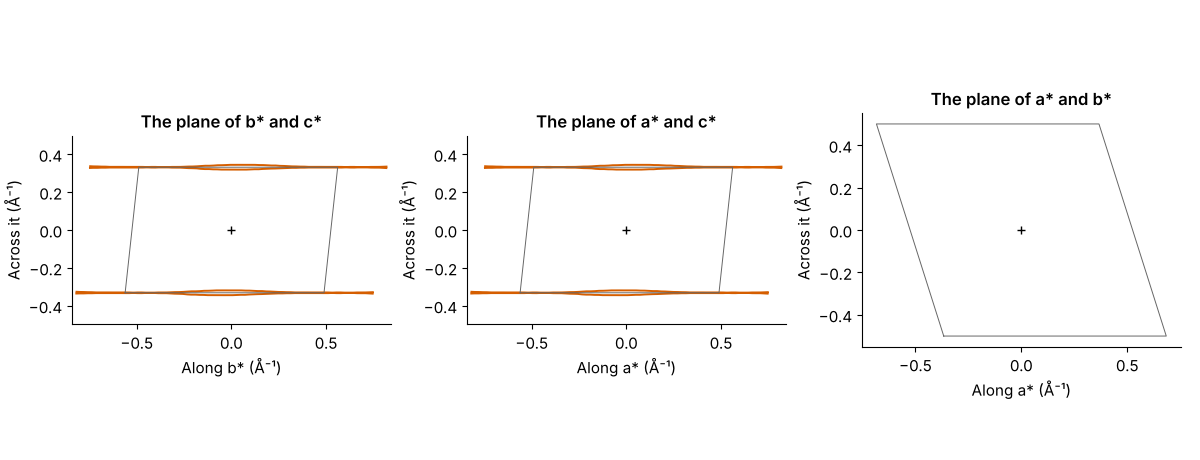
The Fermi surface of Ho2Re3H18 (S1), cut by three planes through Γ, which the cross marks. The grey outline is one cell of the reciprocal lattice, whose a*, b* and c* lie along the Cartesian directions (0.58, −0.81, 0.11), (0.58, 0.81, 0.11) and (0.00, 0.00, 1.00). No sheet crosses a plane that is empty. Colours tell the bands apart.

### Conduction

With one time τ between collisions, σ/τ = e² ∑ vv (−∂f/∂E) over a unit volume. At 300 K, in 10¹⁹ S/(m s), it is:

```
    0.445     0.000    -2.244
    0.000     0.016     0.000
   -2.244     0.000    12.033
```

Each principal value gives a plasma energy ħ√(σ/τε₀). With one free path λ instead, σ/λ is the same sum with each term over its speed. In 10¹⁴ S/m² it is:

```
    0.143     0.000    -0.683
    0.000     0.010     0.000
   -0.683     0.000     3.682
```

2 bands cross the Fermi level, with 0.077 states per eV and atom and a root mean square speed of 0.28×10⁶ m/s. The unscreened plasma energies along the principal axes are 0.088, 0.11 and 2.5 eV. The product of the resistivity and the free path is 78×10⁻¹⁶ Ω m², the inverse of the mean σ/λ, which is for grains side by side.

| T (K) | Fermi level (meV) | States per eV and atom | σ/τ (S/(m s)) | σ/τ on the coarser mesh | S (μV/K) | S on the coarser mesh |
| --- | --- | --- | --- | --- | --- | --- |
| 300 | 0 | 0.0769 | 4.16×10¹⁹ | 3.06×10¹⁹ | −1.3 | −3.0 |
| 600 | 0 | 0.0606 | 5.40×10¹⁹ | 4.18×10¹⁹ | −2.5 | −4.4 |
| 900 | +1 | 0.0554 | 5.83×10¹⁹ | 4.78×10¹⁹ | −4.3 | −6.3 |

### Limits

With the bands that adjoin them, those at the Fermi level span at least 1.8 eV. A large cell folds its bands, so one band's width doesn't show that the electrons are localised. The crystal conducts over twenty times better along (−0.18, 0.00, 0.98) than across it. A metal so nearly one-dimensional is prone to a distortion or a spin wave that a larger cell would allow. Across that axis band transport hardly applies. Two bands touch within 0.1 eV of the Fermi level. The Fourier series rounds that crossing, which tends to make the density of states too high and the speeds too low. Spin–orbit coupling, which is strong on Re, may split bands and reshape the sheets. A mesh twice as coarse, on the same density, changes the mean σ/τ by 27%, and a Fourier series smooths the places where bands cross. Spin–orbit coupling is left out. The time between collisions wasn't calculated, since that needs the coupling to phonons, so no resistivity is predicted. One time for all carriers often gives a metal's Seebeck coefficient the wrong sign.


The density's run stopped on the change in energy, with its residual still at 0.031, so its levels may not have settled fully,
  which no error bar covers.